# The Hubbard U and Hund's J: Ca3Sc2Cr2S3F18, polymorph F1

The nominal charges in Ca3Sc2Cr2S3F18 are Ca +2, Sc +3, Cr +6, S -2 and F -1.

Semilocal functionals spread the electrons of a partly filled d or f shell too far, because each electron partly repels itself. DFT+U adds a penalty on fractional occupations of that shell, and its strength U has to come from somewhere. Here it is calculated in two ways, in VASP 6.6.1 with r²SCAN.

The structure is state F1-1 of polymorph F1. These are its lattice vectors in Å, and its atoms with their fractional coordinates:

```
   6.4223   -0.0091    0.0001
   0.7583   11.1574    0.0107
   1.6376    2.8942   11.3056
1 F 0.3455 0.2149 0.1544
2 F 0.7032 0.0942 0.1956
3 F 0.0337 0.4864 0.9135
4 F 0.5110 0.9908 0.4456
5 F 0.5049 0.2266 0.3567
6 F 0.6779 0.8661 0.1438
7 F 0.7761 0.3836 0.3844
8 F 0.1850 0.3674 0.3756
9 F 0.0909 0.8584 0.1057
10 F 0.8754 0.7205 0.9982
11 F 0.9266 0.3212 0.5827
12 F 0.9318 0.5862 0.4450
13 F 0.0012 0.1962 0.3075
14 F 0.3122 0.9242 0.2662
15 F 0.5443 0.5035 0.5394
16 F 0.1897 0.4635 0.1386
17 F 0.2328 0.4239 0.7165
18 F 0.6214 0.7477 0.3725
19 F 0.3456 0.5969 0.3622
20 F 0.8377 0.3346 0.8325
21 F 0.9146 0.9131 0.3160
22 F 0.4024 0.3422 0.9006
23 F 0.5732 0.5027 0.2259
24 F 0.1907 0.1859 0.8226
25 F 0.1178 0.9260 0.8776
26 F 0.6038 0.1577 0.8157
27 F 0.1655 0.1274 0.5120
28 F 0.6407 0.3702 0.0878
29 F 0.6344 0.9201 0.9129
30 F 0.7544 0.1346 0.5238
31 F 0.8888 0.0545 0.0034
32 F 0.4313 0.0374 0.6788
33 F 0.3598 0.0647 0.0169
34 F 0.0041 0.2571 0.0290
35 F 0.8956 0.6250 0.2300
36 F 0.4196 0.2768 0.5724
37 S 0.1720 0.7258 0.5521
38 S 0.6341 0.6001 0.8125
39 S 0.8709 0.8030 0.5834
40 S 0.3346 0.6854 0.8143
41 S 0.3379 0.8018 0.6520
42 S 0.8144 0.7563 0.7604
43 Ca 0.8763 0.5206 0.0816
44 Ca 0.0820 0.0798 0.1651
45 Ca 0.6357 0.2055 0.0040
46 Ca 0.6005 0.3496 0.7031
47 Ca 0.1121 0.7455 0.2893
48 Ca 0.1927 0.4612 0.5289
49 Sc 0.3802 0.0303 0.8570
50 Sc 0.6074 0.9321 0.2951
51 Sc 0.3981 0.3543 0.2191
52 Sc 0.6689 0.5661 0.3678
53 Cr 0.8781 0.8875 0.0027
54 Cr 0.4610 0.1311 0.5163
55 Cr 0.1162 0.3380 0.8724
56 Cr 0.9626 0.2508 0.4455
```

## The U that matches a hybrid functional

A hybrid functional removes part of the same self-interaction error as a U does, with no parameter for each element. So one way to fix U is to ask at which value r²SCAN+U leaves the same moment on the open shell as HSE06 does. That moment measures how far the shell's electrons are shared with its neighbours. All these runs have the cell of 56 atoms, a 2×2×1 k-mesh and a cutoff of 500 eV, so that they can be compared directly. The U has Dudarev's form, in which it stands for U − J. Every run starts from the orbitals at U = 4 eV, directly or through its neighbours in U, and is restarted if it doesn't settle, sometimes from free atoms. The inputs shown are excerpts, and the cycles shown are the last start's last. HSE06 has PRECFOCK = Fast. In the tables of moments, ion 53 is Cr, ion 54 is Cr, ion 55 is Cr, ion 56 is Cr.

### r²SCAN+U at U = 0 eV

```
DAV:  11    -0.545766083959E+03   -0.20130E-03   -0.65732E-05  3480   0.844E-02    0.425E-02
DAV:  12    -0.545766058751E+03    0.25207E-04   -0.38972E-05  3312   0.722E-02
   1 F= -.54576606E+03 E0= -.54576606E+03  d E =-.595002E-61  mag=    12.0000

 magnetization (x)
# of ion       s       p       d       f       tot
   53        0.008   0.013   2.672   0.000   2.693
   54        0.008   0.013   2.678   0.001   2.700
   55        0.009   0.012   2.670   0.000   2.692
   56        0.008   0.013   2.671   0.001   2.693
```

| Spin | Highest filled level (eV) | Lowest empty level (eV) |
| --- | --- | --- |
| 1 | 2.3776 | 4.7063 |
| 2 | 2.3555 | 5.3761 |

The gap is 4.7063 − (2.3776) = 2.3287 eV.

### r²SCAN+U at U = 2 eV

```
DAV:  13    -0.542329079530E+03    0.77644E-04   -0.12828E-04  3672   0.871E-02    0.125E-02
DAV:  14    -0.542329046492E+03    0.33039E-04   -0.10091E-04  3496   0.971E-02
   1 F= -.54232905E+03 E0= -.54232905E+03  d E =-.227939E-17  mag=    12.0000

 magnetization (x)
# of ion       s       p       d       f       tot
   53        0.008   0.013   2.702   0.000   2.724
   54        0.008   0.013   2.707   0.001   2.729
   55        0.009   0.013   2.701   0.001   2.723
   56        0.009   0.013   2.701   0.001   2.723
```

| Spin | Highest filled level (eV) | Lowest empty level (eV) |
| --- | --- | --- |
| 1 | 2.3743 | 5.0592 |
| 2 | 2.3688 | 5.3931 |

The gap is 5.0592 − (2.3743) = 2.6849 eV.

### r²SCAN+U at U = 4 eV

```
ENCUT = 500
LASPH = True
LMAXMIX = 6
EDIFF = 5.6e-05
ISMEAR = 0
SIGMA = 0.03
ISPIN = 2
LDAU = True
LDAUTYPE = 2
LDAUL = -1 -1 -1 -1 2
LDAUU = 0 0 0 0 4
LDAUJ = 0 0 0 0 0
METAGGA = R2SCAN
ISTART = 0
ICHARG = 2
```

```
DAV:  20    -0.539116486481E+03    0.33365E-03   -0.13968E-03  7256   0.218E-01    0.738E-02
DAV:  21    -0.539116456404E+03    0.30076E-04   -0.54711E-04  6072   0.153E-01
   1 F= -.53911646E+03 E0= -.53911646E+03  d E =-.183968E-44  mag=    12.0003

 magnetization (x)
# of ion       s       p       d       f       tot
   53        0.009   0.013   2.727   0.001   2.750
   54        0.009   0.013   2.731   0.001   2.753
   55        0.009   0.013   2.726   0.001   2.748
   56        0.009   0.013   2.726   0.001   2.748
```

| Spin | Highest filled level (eV) | Lowest empty level (eV) |
| --- | --- | --- |
| 1 | 2.3937 | 5.4133 |
| 2 | 2.3911 | 5.4160 |

The gap is 5.4133 − (2.3937) = 3.0196 eV.

### r²SCAN+U at U = 6 eV

```
DAV:  10    -0.536115857234E+03   -0.32532E-03   -0.10394E-03  6448   0.146E-01    0.669E-02
DAV:  11    -0.536115875051E+03   -0.17817E-04   -0.13351E-04  4064   0.130E-01
   1 F= -.53611588E+03 E0= -.53611588E+03  d E =-.105276E-17  mag=    12.0000

 magnetization (x)
# of ion       s       p       d       f       tot
   53        0.009   0.013   2.748   0.001   2.770
   54        0.009   0.013   2.750   0.001   2.773
   55        0.009   0.013   2.746   0.001   2.769
   56        0.009   0.013   2.746   0.001   2.769
```

| Spin | Highest filled level (eV) | Lowest empty level (eV) |
| --- | --- | --- |
| 1 | 2.3924 | 5.4156 |
| 2 | 2.3907 | 5.4168 |

The gap is 5.4156 − (2.3924) = 3.0232 eV.

### r²SCAN+U at U = 8 eV

```
DAV:  13    -0.533316137343E+03    0.13221E-03   -0.39809E-05  3448   0.783E-02    0.172E-02
DAV:  14    -0.533316181325E+03   -0.43982E-04   -0.26288E-05  3328   0.499E-02
   1 F= -.53331618E+03 E0= -.53331618E+03  d E =-.337107E-45  mag=    12.0000

 magnetization (x)
# of ion       s       p       d       f       tot
   53        0.009   0.013   2.765   0.001   2.788
   54        0.009   0.013   2.767   0.001   2.790
   55        0.009   0.013   2.764   0.001   2.787
   56        0.009   0.013   2.764   0.001   2.786
```

| Spin | Highest filled level (eV) | Lowest empty level (eV) |
| --- | --- | --- |
| 1 | 2.4059 | 5.4301 |
| 2 | 2.4047 | 5.4310 |

The gap is 5.4301 − (2.4059) = 3.0242 eV.

### r²SCAN+U at U = 10 eV

```
DAV:  13    -0.530707276742E+03    0.82932E-04   -0.39834E-05  3336   0.765E-02    0.125E-02
DAV:  14    -0.530707268183E+03    0.85592E-05   -0.22491E-05  3280   0.472E-02
   1 F= -.53070727E+03 E0= -.53070727E+03  d E =-.703484E-36  mag=    12.0000

 magnetization (x)
# of ion       s       p       d       f       tot
   53        0.009   0.013   2.779   0.001   2.802
   54        0.009   0.013   2.781   0.001   2.804
   55        0.009   0.013   2.778   0.001   2.801
   56        0.009   0.013   2.778   0.001   2.801
```

| Spin | Highest filled level (eV) | Lowest empty level (eV) |
| --- | --- | --- |
| 1 | 2.4168 | 5.4416 |
| 2 | 2.4159 | 5.4424 |

The gap is 5.4416 − (2.4168) = 3.0248 eV.

### HSE06

```
ENCUT = 500
LASPH = True
LMAXMIX = 6
EDIFF = 0.000224
ISMEAR = 0
SIGMA = 0.03
ISPIN = 2
GGA = PE
LHFCALC = True
HFSCREEN = 0.20787
PRECFOCK = Fast
ISTART = 1
ICHARG = 0
```

```
DAV:   8    -0.477806660827E+03    0.38212E-03   -0.39411E-04  4140   0.176E-01    0.472E-01
DAV:   9    -0.477806458492E+03    0.20233E-03   -0.35941E-04  3880   0.170E-01
   1 F= -.47780646E+03 E0= -.47780646E+03  d E =-.424044E-11  mag=    12.0000

 magnetization (x)
# of ion       s       p       d       f       tot
   53        0.007   0.013   2.708   0.000   2.728
   54        0.007   0.012   2.713   0.001   2.733
   55        0.008   0.012   2.706   0.001   2.727
   56        0.007   0.012   2.706   0.001   2.727
```

| Spin | Highest filled level (eV) | Lowest empty level (eV) |
| --- | --- | --- |
| 1 | 1.9473 | 5.3836 |
| 2 | 1.9440 | 5.8558 |

The gap is 5.3836 − (1.9473) = 3.4363 eV.

### Matching

HSE06's gap is 3.4363 eV, and the scan's gaps run from 2.3287 to 3.0248 eV. No two neighbouring runs with a gap and HSE06's spin state lie on either side of it, so the gap fixes no U.

Cr's mean moment is 2.7083 μB in HSE06, and 2.7027 and 2.7275 at U = 2 and 4 eV. So U = 2 + 2 × (2.7083 − 2.7027) / (2.7275 − 2.7027) = 2.45 eV. Atom by atom the same working gives 2.48, 2.50, 2.40, 2.40, and those that match have a standard deviation of 0.05 eV. The moment changes by 0.0124 μB per eV there, so its last printed digit is worth 0.08 eV. In quadrature these give ± 0.09 eV, which is numerical only.

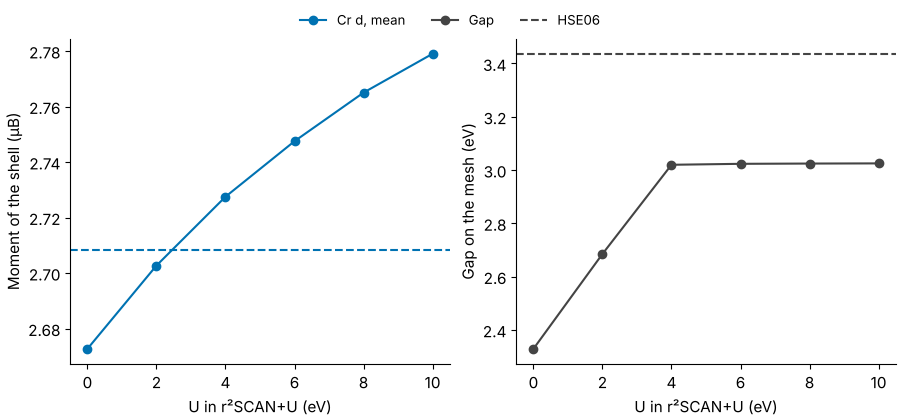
The open shell's moment (left) and the gap (right) in r²SCAN+U against U. The dashed lines are HSE06's values on the same cell and k-mesh.

## Linear response

The exact energy is straight between whole numbers of electrons, and a semilocal functional's is curved. DFT+U assumes that the same should hold for one shell. Linear response measures that curvature. The levels of one atom's shell are lowered by a small amount α, and the shell's electrons N are counted. With the density held the answer is χ₀ = dN/dα, which comes from the orbitals mixing anew, and in a metal also from their refilling. Once the density is self-consistent it is χ, which the electrons' repulsion has made smaller. Then U = 1/χ − 1/χ₀. In VASP the shift is LDAUTYPE = 3, whose LDAUU and LDAUJ lower the two spins' levels. It can't be joined with a U, so the state that answers is plain r²SCAN's. A meta-GGA's potential depends on the kinetic-energy density too, so that is held along with the density. The occupation matrices are held with them, which is why the bare count is read from the table of charges. Only the shifted atom's own answer is inverted, and not the matrix over all sites.

### Cr (atom 54), in a cell of 56 atoms

The cell is the primitive one, which puts the shifted atom's nearest image 6.42 Å away, and the k-mesh is 3×2×2. The shifted atom is made a species of its own, so these outputs number the ions anew, with it as ion 1. Of the other Cr, ion 54 lies 6.46 Å from it, ion 55 lies 5.44 Å from it, ion 56 lies 3.48 Å from it.

The main lines of the ground state's input and its cycles, both from its last start if it needed several, the shell's occupation matrix for each spin, and the charges and moments:

```
ENCUT = 500
LASPH = True
LMAXMIX = 6
EDIFF = 1.12e-06
ISMEAR = 0
SIGMA = 0.03
ISPIN = 2
METAGGA = R2SCAN
LDAU = True
LDAUTYPE = 3
LDAUL = 2 -1 -1 -1 -1 2
LDAUU = 0 0 0 0 0 0
LDAUJ = 0 0 0 0 0 0
ISTART = 0
ICHARG = 2
```

```
       N       E                     dE             d eps       ncg     rms          rms(c)
DAV:   1     0.960033304076E+04    0.96003E+04   -0.19944E+05  9936   0.171E+03
DAV:   2     0.144749023280E+04   -0.81528E+04   -0.78810E+04 11872   0.916E+02
DAV:   3    -0.425035821932E+03   -0.18725E+04   -0.17691E+04 17464   0.523E+02
DAV:   4    -0.739001947689E+03   -0.31397E+03   -0.30630E+03 18048   0.276E+02
DAV:   5    -0.787501278643E+03   -0.48499E+02   -0.47614E+02 18048   0.109E+02
DAV:   6    -0.796479025190E+03   -0.89777E+01   -0.87970E+01 18048   0.520E+01    0.621E+01
DAV:   7    -0.570334550368E+03    0.22614E+03   -0.12945E+02 15848   0.680E+01    0.544E+01
DAV:   8    -0.561591023050E+03    0.87435E+01   -0.10100E+02 17544   0.598E+01    0.452E+01
DAV:   9    -0.545633235621E+03    0.15958E+02   -0.94809E+01 17488   0.345E+01    0.389E+01
DAV:  10    -0.542071445280E+03    0.35618E+01   -0.67001E+01 17280   0.283E+01    0.262E+01
DAV:  11    -0.543964810918E+03   -0.18934E+01   -0.38140E+00 17824   0.118E+01    0.214E+01
DAV:  12    -0.545304753401E+03   -0.13399E+01   -0.53750E+00 16384   0.127E+01    0.108E+01
DAV:  13    -0.545746801642E+03   -0.44205E+00   -0.28698E+00 16928   0.854E+00    0.500E+00
DAV:  14    -0.545807690722E+03   -0.60889E-01   -0.80556E-01 17328   0.799E+00    0.210E+00
DAV:  15    -0.545803523428E+03    0.41673E-02   -0.16468E-01 17440   0.370E+00    0.167E+00
DAV:  16    -0.545788695517E+03    0.14828E-01   -0.55462E-02 17272   0.196E+00    0.101E+00
DAV:  17    -0.545787151162E+03    0.15444E-02   -0.23093E-02 17072   0.127E+00    0.442E-01
DAV:  18    -0.545780559361E+03    0.65918E-02   -0.15890E-02 16904   0.106E+00    0.300E-01
DAV:  19    -0.545776815907E+03    0.37435E-02   -0.99401E-03 16648   0.959E-01    0.239E-01
DAV:  20    -0.545775997612E+03    0.81829E-03   -0.83292E-03 17088   0.663E-01    0.172E-01
DAV:  21    -0.545775792607E+03    0.20501E-03   -0.32922E-03 16768   0.417E-01    0.104E-01
DAV:  22    -0.545775678943E+03    0.11366E-03   -0.97748E-04 17632   0.174E-01    0.818E-02
DAV:  23    -0.545775634360E+03    0.44583E-04   -0.29216E-04 17616   0.137E-01    0.593E-02
DAV:  24    -0.545775547760E+03    0.86599E-04   -0.13311E-04 17040   0.102E-01    0.316E-02
DAV:  25    -0.545775562152E+03   -0.14391E-04   -0.58627E-05 17072   0.555E-02    0.193E-02
DAV:  26    -0.545775565411E+03   -0.32592E-05   -0.15058E-05 12344   0.390E-02    0.890E-03
DAV:  27    -0.545775555114E+03    0.10297E-04   -0.20925E-05 14672   0.282E-02    0.581E-03
DAV:  28    -0.545775547060E+03    0.80534E-05   -0.50064E-06 10048   0.203E-02    0.400E-03
DAV:  29    -0.545775540765E+03    0.62953E-05   -0.10424E-06  7528   0.105E-02    0.244E-03
DAV:  30    -0.545775534072E+03    0.66930E-05   -0.69286E-07  7488   0.933E-03    0.145E-03
DAV:  31    -0.545775534797E+03   -0.72513E-06   -0.63867E-07  7416   0.753E-03
   1 F= -.54577553E+03 E0= -.54577553E+03  d E =-.265166E-30  mag=    12.0000
```

```
spin component  1
  0.9029  0.0219 -0.0031  0.0016 -0.0437
  0.0219  0.6044  0.3059 -0.0006  0.1924
 -0.0031  0.3059  0.3895  0.0219  0.1343
  0.0016 -0.0006  0.0219  0.9060 -0.0335
 -0.0437  0.1924  0.1343 -0.0335  0.2688
spin component  2
  0.0359 -0.0034  0.0001  0.0016  0.0057
 -0.0034  0.0778 -0.0400 -0.0003 -0.0269
  0.0001 -0.0400  0.1070 -0.0025 -0.0188
  0.0016 -0.0003 -0.0025  0.0378  0.0046
  0.0057 -0.0269 -0.0188  0.0046  0.1231
```

```
 total charge
# of ion       s       p       d       f       tot
    1        2.075   6.120   3.429   0.032  11.656
   54        2.075   6.118   3.431   0.032  11.656
   55        2.078   6.126   3.446   0.033  11.683
   56        2.077   6.123   3.444   0.033  11.677

 magnetization (x)
# of ion       s       p       d       f       tot
    1        0.008   0.013   2.678   0.001   2.700
   54        0.008   0.013   2.672   0.000   2.693
   55        0.009   0.012   2.670   0.000   2.692
   56        0.008   0.013   2.671   0.001   2.693
```

The two traces add to 3.0716 + 0.3816 = 3.4532 d electrons. The table of charges is a slightly different projection, and has 3.429. A run with the density held has this input, and a self-consistent one ICHARG = 1 in place of 11:

```
ENCUT = 500
LASPH = True
LMAXMIX = 6
EDIFF = 1.12e-06
ISMEAR = 0
SIGMA = 0.03
ISPIN = 2
METAGGA = R2SCAN
LDAU = True
LDAUTYPE = 3
LDAUL = 2 -1 -1 -1 -1 2
LDAUU = 0.4 0.0 0.0 0.0 0.0 0.0
LDAUJ = 0.4 0.0 0.0 0.0 0.0 0.0
ISTART = 1
ICHARG = 11
```

With the density held, and LDAUU = 0 and LDAUJ = 0, which should give back the ground state:

```
DAV:   5    -0.545775535152E+03   -0.20591E-07   -0.20243E-07  6768   0.444E-03
DAV:   6    -0.545775535168E+03   -0.16327E-07   -0.16722E-07  6696   0.369E-03
   1 F= -.54577554E+03 E0= -.54577554E+03  d E =-.199424E-19  mag=    12.0000

 total charge
# of ion       s       p       d       f       tot
    1        2.075   6.120   3.429   0.032  11.656
   54        2.075   6.118   3.431   0.032  11.656
   55        2.078   6.126   3.446   0.033  11.683
   56        2.077   6.123   3.444   0.033  11.677

 magnetization (x)
# of ion       s       p       d       f       tot
    1        0.008   0.013   2.678   0.001   2.700
   54        0.008   0.013   2.672   0.000   2.693
   55        0.009   0.012   2.670   0.000   2.692
   56        0.008   0.013   2.671   0.001   2.693
```

With the density held, and LDAUU = 0.4 and LDAUJ = 0.4:

```
DAV:   5    -0.547167914596E+03   -0.25753E-06   -0.25735E-06  7600   0.127E-02
DAV:   6    -0.547167914753E+03   -0.15614E-06   -0.15612E-06  7488   0.973E-03
   1 F= -.54716791E+03 E0= -.54716791E+03  d E =-.174403E-19  mag=    12.0000

 total charge
# of ion       s       p       d       f       tot
    1        2.075   6.120   3.484   0.032  11.712
   54        2.075   6.118   3.431   0.032  11.656
   55        2.078   6.126   3.446   0.033  11.683
   56        2.077   6.123   3.441   0.033  11.675

 magnetization (x)
# of ion       s       p       d       f       tot
    1        0.008   0.013   2.685   0.001   2.707
   54        0.008   0.013   2.672   0.000   2.693
   55        0.009   0.012   2.670   0.000   2.692
   56        0.008   0.013   2.669   0.001   2.691
```

With the density held, and LDAUU = -0.4 and LDAUJ = -0.4:

```
DAV:   5    -0.544404879530E+03   -0.27357E-06   -0.27409E-06  7600   0.128E-02
DAV:   6    -0.544404879692E+03   -0.16145E-06   -0.16096E-06  7488   0.992E-03
   1 F= -.54440488E+03 E0= -.54440488E+03  d E =-.217768E-19  mag=    12.0000

 total charge
# of ion       s       p       d       f       tot
    1        2.075   6.120   3.376   0.032  11.604
   54        2.075   6.118   3.431   0.032  11.656
   55        2.078   6.126   3.446   0.033  11.683
   56        2.077   6.123   3.446   0.033  11.679

 magnetization (x)
# of ion       s       p       d       f       tot
    1        0.008   0.013   2.670   0.001   2.692
   54        0.008   0.013   2.672   0.000   2.693
   55        0.009   0.012   2.670   0.000   2.692
   56        0.008   0.013   2.673   0.001   2.694
```

Self-consistent, with LDAUU = 0.4 and LDAUJ = 0.4:

```
DAV:  10    -0.547161575051E+03   -0.12505E-05   -0.14740E-06  7744   0.998E-03    0.170E-03
DAV:  11    -0.547161575288E+03   -0.23701E-06   -0.85323E-07  6696   0.982E-03
   1 F= -.54716158E+03 E0= -.54716158E+03  d E =-.364559E-15  mag=    12.0000

spin component  1
  0.9040  0.0218 -0.0031  0.0014 -0.0434
  0.0218  0.6071  0.3042 -0.0005  0.1914
 -0.0031  0.3042  0.3934  0.0217  0.1334
  0.0014 -0.0005  0.0217  0.9070 -0.0333
 -0.0434  0.1914  0.1334 -0.0333  0.2738
spin component  2
  0.0370 -0.0035  0.0001  0.0017  0.0058
 -0.0035  0.0799 -0.0409 -0.0003 -0.0275
  0.0001 -0.0409  0.1098 -0.0025 -0.0191
  0.0017 -0.0003 -0.0025  0.0390  0.0047
  0.0058 -0.0275 -0.0191  0.0047  0.1262
```

The traces are 3.0853 + 0.3919 = 3.4772.

Self-consistent, with LDAUU = -0.4 and LDAUJ = -0.4:

```
DAV:  10    -0.544399039188E+03    0.31213E-05   -0.12266E-06  7336   0.103E-02    0.143E-03
DAV:  11    -0.544399038569E+03    0.61875E-06   -0.90142E-07  6760   0.990E-03
   1 F= -.54439904E+03 E0= -.54439904E+03  d E =-.992081E-11  mag=    12.0000

spin component  1
  0.9017  0.0220 -0.0031  0.0018 -0.0440
  0.0220  0.6017  0.3076 -0.0006  0.1935
 -0.0031  0.3076  0.3857  0.0220  0.1351
  0.0018 -0.0006  0.0220  0.9049 -0.0337
 -0.0440  0.1935  0.1351 -0.0337  0.2640
spin component  2
  0.0348 -0.0033  0.0001  0.0016  0.0056
 -0.0033  0.0757 -0.0391 -0.0002 -0.0263
  0.0001 -0.0391  0.1043 -0.0024 -0.0184
  0.0016 -0.0002 -0.0024  0.0367  0.0045
  0.0056 -0.0263 -0.0184  0.0045  0.1200
```

The traces are 3.0580 + 0.3715 = 3.4295.

With the density held, and LDAUU = 0.2 and LDAUJ = 0.2:

```
DAV:   5    -0.546468916521E+03   -0.21556E-06   -0.21538E-06  7488   0.133E-02
DAV:   6    -0.546468916674E+03   -0.15313E-06   -0.15315E-06  7400   0.971E-03
   1 F= -.54646892E+03 E0= -.54646892E+03  d E =-.187551E-19  mag=    12.0000

 total charge
# of ion       s       p       d       f       tot
    1        2.075   6.120   3.456   0.032  11.683
   54        2.075   6.118   3.431   0.032  11.656
   55        2.078   6.126   3.446   0.033  11.683
   56        2.077   6.123   3.443   0.033  11.676

 magnetization (x)
# of ion       s       p       d       f       tot
    1        0.008   0.013   2.682   0.001   2.703
   54        0.008   0.013   2.672   0.000   2.693
   55        0.009   0.012   2.670   0.000   2.692
   56        0.008   0.013   2.670   0.001   2.692
```

With the density held, and LDAUU = -0.2 and LDAUJ = -0.2:

```
DAV:   5    -0.545087579989E+03   -0.19772E-06   -0.19777E-06  7488   0.125E-02
DAV:   6    -0.545087580129E+03   -0.13979E-06   -0.13954E-06  7472   0.940E-03
   1 F= -.54508758E+03 E0= -.54508758E+03  d E =-.209836E-19  mag=    12.0000

 total charge
# of ion       s       p       d       f       tot
    1        2.075   6.120   3.402   0.032  11.629
   54        2.075   6.118   3.431   0.032  11.656
   55        2.078   6.126   3.446   0.033  11.683
   56        2.077   6.123   3.445   0.033  11.678

 magnetization (x)
# of ion       s       p       d       f       tot
    1        0.008   0.013   2.674   0.001   2.696
   54        0.008   0.013   2.672   0.000   2.693
   55        0.009   0.012   2.670   0.000   2.692
   56        0.008   0.013   2.672   0.001   2.694
```

Self-consistent, with LDAUU = 0.2 and LDAUJ = 0.2:

```
DAV:   9    -0.546467354645E+03   -0.16171E-05   -0.40703E-07  6920   0.637E-03    0.853E-04
DAV:  10    -0.546467355560E+03   -0.91550E-06   -0.40419E-07  6720   0.532E-03
   1 F= -.54646736E+03 E0= -.54646736E+03  d E =-.294332E-16  mag=    12.0000

spin component  1
  0.9034  0.0218 -0.0031  0.0015 -0.0436
  0.0218  0.6057  0.3051 -0.0006  0.1919
 -0.0031  0.3051  0.3914  0.0218  0.1338
  0.0015 -0.0006  0.0218  0.9065 -0.0334
 -0.0436  0.1919  0.1338 -0.0334  0.2713
spin component  2
  0.0365 -0.0034  0.0001  0.0017  0.0058
 -0.0034  0.0789 -0.0405 -0.0003 -0.0272
  0.0001 -0.0405  0.1084 -0.0025 -0.0190
  0.0017 -0.0003 -0.0025  0.0384  0.0047
  0.0058 -0.0272 -0.0190  0.0047  0.1246
```

The traces are 3.0783 + 0.3868 = 3.4651.

Self-consistent, with LDAUU = -0.2 and LDAUJ = -0.2:

```
DAV:   9    -0.545086105829E+03    0.47989E-06   -0.51456E-07  7024   0.634E-03    0.119E-03
DAV:  10    -0.545086104836E+03    0.99272E-06   -0.43597E-07  6720   0.617E-03
   1 F= -.54508610E+03 E0= -.54508610E+03  d E =-.415880E-13  mag=    12.0000

spin component  1
  0.9023  0.0220 -0.0031  0.0017 -0.0438
  0.0220  0.6031  0.3068 -0.0006  0.1930
 -0.0031  0.3068  0.3876  0.0220  0.1347
  0.0017 -0.0006  0.0220  0.9054 -0.0336
 -0.0438  0.1930  0.1347 -0.0336  0.2664
spin component  2
  0.0354 -0.0034  0.0001  0.0016  0.0056
 -0.0034  0.0767 -0.0396 -0.0003 -0.0266
  0.0001 -0.0396  0.1056 -0.0025 -0.0186
  0.0016 -0.0003 -0.0025  0.0373  0.0046
  0.0056 -0.0266 -0.0186  0.0046  0.1215
```

The traces are 3.0648 + 0.3765 = 3.4413.

With the density held, and LDAUU = 0.4 and LDAUJ = -0.4:

```
DAV:   5    -0.546862330990E+03   -0.26000E-06   -0.25979E-06  7600   0.127E-02
DAV:   6    -0.546862331147E+03   -0.15668E-06   -0.15659E-06  7488   0.978E-03
   1 F= -.54686233E+03 E0= -.54686233E+03  d E =-.188019E-19  mag=    12.0000

 total charge
# of ion       s       p       d       f       tot
    1        2.075   6.120   3.438   0.032  11.665
   54        2.075   6.118   3.431   0.032  11.656
   55        2.078   6.126   3.446   0.033  11.683
   56        2.077   6.123   3.442   0.033  11.675

 magnetization (x)
# of ion       s       p       d       f       tot
    1        0.008   0.013   2.732   0.001   2.753
   54        0.008   0.013   2.672   0.000   2.693
   55        0.009   0.012   2.670   0.000   2.692
   56        0.008   0.012   2.669   0.001   2.690
```

With the density held, and LDAUU = -0.4 and LDAUJ = 0.4:

```
DAV:   5    -0.544710463137E+03   -0.27193E-06   -0.27165E-06  7600   0.129E-02
DAV:   6    -0.544710463297E+03   -0.16027E-06   -0.16049E-06  7488   0.987E-03
   1 F= -.54471046E+03 E0= -.54471046E+03  d E =-.202031E-19  mag=    12.0000

 total charge
# of ion       s       p       d       f       tot
    1        2.075   6.120   3.423   0.032  11.650
   54        2.075   6.118   3.431   0.032  11.656
   55        2.078   6.126   3.446   0.033  11.683
   56        2.077   6.123   3.445   0.033  11.679

 magnetization (x)
# of ion       s       p       d       f       tot
    1        0.008   0.013   2.624   0.001   2.645
   54        0.008   0.013   2.672   0.000   2.693
   55        0.009   0.012   2.670   0.000   2.692
   56        0.009   0.013   2.673   0.001   2.695
```

Self-consistent, with LDAUU = 0.4 and LDAUJ = -0.4:

```
DAV:   9    -0.546864343828E+03   -0.22002E-06   -0.55772E-07  7488   0.688E-03    0.590E-04
DAV:  10    -0.546864344583E+03   -0.75467E-06   -0.41058E-07  7488   0.604E-03
   1 F= -.54686434E+03 E0= -.54686434E+03  d E =-.628324E-15  mag=    12.0000

spin component  1
  0.9054  0.0216 -0.0031  0.0012 -0.0430
  0.0216  0.6112  0.3015 -0.0005  0.1895
 -0.0031  0.3015  0.3994  0.0215  0.1320
  0.0012 -0.0005  0.0215  0.9084 -0.0329
 -0.0430  0.1895  0.1320 -0.0329  0.2815
spin component  2
  0.0328 -0.0031  0.0001  0.0015  0.0053
 -0.0031  0.0717 -0.0372 -0.0002 -0.0250
  0.0001 -0.0372  0.0990 -0.0024 -0.0175
  0.0015 -0.0002 -0.0024  0.0346  0.0043
  0.0053 -0.0250 -0.0175  0.0043  0.1138
```

The traces are 3.1059 + 0.3519 = 3.4578.

Self-consistent, with LDAUU = -0.4 and LDAUJ = 0.4:

```
DAV:   9    -0.544712765506E+03    0.73464E-06   -0.56801E-07  7486   0.709E-03    0.674E-04
DAV:  10    -0.544712765833E+03   -0.32693E-06   -0.43357E-07  7488   0.617E-03
   1 F= -.54471277E+03 E0= -.54471277E+03  d E =-.412196E-15  mag=    12.0000

spin component  1
  0.8999  0.0222 -0.0031  0.0021 -0.0443
  0.0222  0.5976  0.3100 -0.0006  0.1952
 -0.0031  0.3100  0.3798  0.0222  0.1364
  0.0021 -0.0006  0.0222  0.9032 -0.0340
 -0.0443  0.1952  0.1364 -0.0340  0.2568
spin component  2
  0.0393 -0.0037  0.0000  0.0018  0.0061
 -0.0037  0.0844 -0.0430 -0.0003 -0.0290
  0.0000 -0.0430  0.1156 -0.0026 -0.0200
  0.0018 -0.0003 -0.0026  0.0414  0.0050
  0.0061 -0.0290 -0.0200  0.0050  0.1330
```

The traces are 3.0373 + 0.4137 = 3.4510.

For shifts of ±0.4 eV, χ₀ = (3.484 − 3.376) / 0.8 = 0.13500 and χ = (3.4772 − 3.4295) / 0.8 = 0.05962 electrons per eV. So U = 1/χ − 1/χ₀ = 16.77 − 7.41 = 9.36 eV, which the rounding of the printed numbers leaves uncertain by 0.05.

The energy falls by Nα + χα²/2, so the last cycles' energies give the same quantities by another road: χ₀ = (2 × (-545.7755352) − (-547.1679148) − (-544.4048797)) / 0.4² = 0.13578, and χ = (2 × (-545.7755348) − (-547.1615753) − (-544.3990386)) / 0.4² = 0.05965. From these U = 9.40 eV.

For shifts of ±0.2 eV, χ₀ = (3.456 − 3.402) / 0.4 = 0.13500 and χ = (3.4651 − 3.4413) / 0.4 = 0.05950 electrons per eV. So U = 1/χ − 1/χ₀ = 16.81 − 7.41 = 9.40 eV, which the rounding of the printed numbers leaves uncertain by 0.11.

The energy falls by Nα + χα²/2, so the last cycles' energies give the same quantities by another road: χ₀ = (2 × (-545.7755352) − (-546.4689167) − (-545.0875801)) / 0.2² = 0.13566, and χ = (2 × (-545.7755348) − (-546.4673556) − (-545.0861048)) / 0.2² = 0.05977. From these U = 9.36 eV.

For Hund's J the two spins are counted apart. With the density held they are half the sum and half the difference of the charge and the moment.

| Run | Lowering of ↑ (eV) | Of ↓ (eV) | ↑ electrons | ↓ electrons |
| --- | --- | --- | --- | --- |
| bare | 0.4 | 0.4 | 3.0845 | 0.3995 |
| bare | -0.4 | -0.4 | 3.0230 | 0.3530 |
| bare | 0.4 | -0.4 | 3.0850 | 0.3530 |
| bare | -0.4 | 0.4 | 3.0235 | 0.3995 |
| screened | 0.4 | 0.4 | 3.0853 | 0.3919 |
| screened | -0.4 | -0.4 | 3.0580 | 0.3715 |
| screened | 0.4 | -0.4 | 3.1059 | 0.3519 |
| screened | -0.4 | 0.4 | 3.0373 | 0.4137 |

Half the sum of the two kinds of shift's slopes is the answer to ↑ alone, and half their difference that to ↓ alone. With a row for each spin that answers and a column for each that is shifted, χ₀ = [[0.0769, 0.0000], [0.0000, 0.0581]] and χ = [[0.0599, -0.0258], [-0.0259, 0.0514]]. Then f = χ⁻¹ − χ₀⁻¹ = [[8.30, 10.70], [10.73, 7.65]] eV, and J = (f↑↓ + f↓↑ − f↑↑ − f↓↓) / 4 = 1.37 eV. With no numerical error f↑↓ and f↓↑ would be equal. That formula weighs the two spins equally. Under opposite shifts they really change by a = 0.0857 and b = -0.0773 per eV, and with those weights J = −((f↑↑ − f↓↑)a + (f↑↓ − f↓↓)b) / (2(a − b)) = 1.36 eV. The latter is the one quoted, and moving the printed numbers at random by their rounding moves it by 0.030 eV.

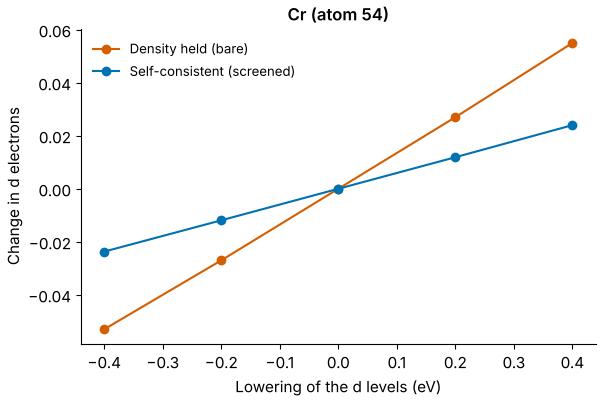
The electrons that one atom's shell gains as its levels are lowered, in the cell of 56 atoms. U is the inverse slope of the screened line less that of the bare one.

### Results of the linear response

Cr (atom 54) has U = 9.36 eV in the cell of 56 atoms, from the counts. Its errors are 0.05 eV from the printed digits, 0.03 eV from the difference between counts and energies, 0.04 eV from halving the shift (by the energies), or 0.07 eV in quadrature. Its J is 1.36 ± 0.03 eV, with 0.03 from the printed digits, 0.01 from the weighting of the spins.

## The U that is adopted

All of this crystal's polymorphs share one U for each element, so that their results can be compared. It was fixed on polymorph F1, and is rounded to 0.1 eV. Cr takes the U that matches HSE06's moment, since a d shell's sharing of electrons with its neighbours sets bond lengths and magnetic couplings.

| Element | U (eV) | Fixed by |
| --- | --- | --- |
| Cr | 2.5 | HSE06's moment |

## Wall times of this state's scan and responses

```
VASP, r²SCAN+U at U = 4 eV, begun from free atoms: 56 atoms, 2×2×1 k-mesh, 1049 s with any restarts, on 16 CPU cores (AMD EPYC)
VASP, r²SCAN+U at U = 2 eV, begun from another U's orbitals: 56 atoms, 2×2×1 k-mesh, 644 s with any restarts, on 16 CPU cores (AMD EPYC)
VASP, r²SCAN+U at U = 0 eV, begun from another U's orbitals: 56 atoms, 2×2×1 k-mesh, 579 s with any restarts, on 16 CPU cores (AMD EPYC)
VASP, r²SCAN+U at U = 6 eV, begun from another U's orbitals: 56 atoms, 2×2×1 k-mesh, 566 s with any restarts, on 16 CPU cores (AMD EPYC)
VASP, r²SCAN+U at U = 8 eV, begun from another U's orbitals: 56 atoms, 2×2×1 k-mesh, 598 s with any restarts, on 16 CPU cores (AMD EPYC)
VASP, r²SCAN+U at U = 10 eV, begun from another U's orbitals: 56 atoms, 2×2×1 k-mesh, 526 s with any restarts, on 16 CPU cores (AMD EPYC)
VASP, r²SCAN's ground state, from free atoms: 56 atoms, 3×2×2 k-mesh, 3027 s with any restarts, on 16 CPU cores (Intel(R) Xeon(R) Processor)
VASP, r²SCAN, with the density held, after a shift of 0 eV on atom 54: 56 atoms, 3×2×2 k-mesh, 612 s with any restarts, on 16 CPU cores (Intel(R) Xeon(R) Processor)
VASP, r²SCAN, with the density held, after a shift of 0.4 eV on atom 54: 56 atoms, 3×2×2 k-mesh, 624 s with any restarts, on 16 CPU cores (Intel(R) Xeon(R) Processor)
VASP, r²SCAN, with the density held, after a shift of -0.4 eV on atom 54: 56 atoms, 3×2×2 k-mesh, 417 s with any restarts, on 16 CPU cores (Intel(R) Xeon(R) Processor)
VASP, r²SCAN, self-consistent, after a shift of 0.4 eV on atom 54: 56 atoms, 3×2×2 k-mesh, 958 s with any restarts, on 16 CPU cores (Intel(R) Xeon(R) Processor)
VASP, r²SCAN, self-consistent, after a shift of -0.4 eV on atom 54: 56 atoms, 3×2×2 k-mesh, 971 s with any restarts, on 16 CPU cores (Intel(R) Xeon(R) Processor)
VASP, r²SCAN, with the density held, after a shift of 0.2 eV on atom 54: 56 atoms, 3×2×2 k-mesh, 410 s with any restarts, on 16 CPU cores (Intel(R) Xeon(R) Processor)
VASP, r²SCAN, with the density held, after a shift of -0.2 eV on atom 54: 56 atoms, 3×2×2 k-mesh, 420 s with any restarts, on 16 CPU cores (Intel(R) Xeon(R) Processor)
VASP, r²SCAN, self-consistent, after a shift of 0.2 eV on atom 54: 56 atoms, 3×2×2 k-mesh, 825 s with any restarts, on 16 CPU cores (Intel(R) Xeon(R) Processor)
VASP, r²SCAN, self-consistent, after a shift of -0.2 eV on atom 54: 56 atoms, 3×2×2 k-mesh, 819 s with any restarts, on 16 CPU cores (Intel(R) Xeon(R) Processor)
VASP, r²SCAN, with the density held, after opposite shifts of 0.4 eV on atom 54: 56 atoms, 3×2×2 k-mesh, 442 s with any restarts, on 16 CPU cores (Intel(R) Xeon(R) Processor)
VASP, r²SCAN, with the density held, after opposite shifts of -0.4 eV on atom 54: 56 atoms, 3×2×2 k-mesh, 442 s with any restarts, on 16 CPU cores (Intel(R) Xeon(R) Processor)
VASP, r²SCAN, self-consistent, after opposite shifts of 0.4 eV on atom 54: 56 atoms, 3×2×2 k-mesh, 889 s with any restarts, on 16 CPU cores (Intel(R) Xeon(R) Processor)
VASP, r²SCAN, self-consistent, after opposite shifts of -0.4 eV on atom 54: 56 atoms, 3×2×2 k-mesh, 880 s with any restarts, on 16 CPU cores (Intel(R) Xeon(R) Processor)
VASP, HSE06, begun from r²SCAN+U's orbitals: 56 atoms, 2×2×1 k-mesh, 2355 s with any restarts, on 40 CPU cores (AMD EPYC)
```

## Limits

The open shells' moments start parallel. That need not be the lowest spin order, so gaps in another order or on another k-mesh will differ. There is no spin–orbit coupling, and the atoms are held where r²SCAN+rVV10 put them. The runs leave out rVV10. A U belongs to the projectors on which it acts, here those of VASP's Cr_sv_GW, and doesn't carry over to another code or another PAW file. Only the atoms named were shifted. Any other kind of site may answer differently, which the errors leave out. A matched U is a fit to HSE06, and the linear response's is a curvature of r²SCAN's energy, so the two need not agree, and neither's error covers their difference. The response is from one cell only, whose size is untested, for Cr (atom 54). The moment on Cr changes by only 0.0124 μB per eV, so it fixes the Hubbard U poorly.
